# The electronic properties of each polymorph of CuBPbBr7

The nominal charges in CuBPbBr7 are Cu +2, B +3, Pb +2 and Br -1. A search with a learned interatomic potential found its low states, of which a few were chosen to stand for the rest. The states were relaxed in DFT (VASP 6.6.1, r²SCAN+rVV10, PAW, a cutoff of 600 eV, no spin-orbit coupling and no U), keeping their symmetry. They were picked by the potential's energies, as the lowest states of the close polymorphs and of some unlike ones, so some low states are left out. The relaxations used a coarser k-mesh than the final energies and bands. Spins started parallel, so other magnetic orders weren't tried here. A structure is given by its space group, its conventional cell in Å and degrees, and one atom of each site, with its Wyckoff position and fractional coordinates. Wave vectors and meshes refer to the primitive cell that was calculated, which isn't always the one printed. An atom's neighbours are those within 1.2 times the distance of its nearest, with each distance scaled by the two atoms' covalent radii, and any within the sum of those radii.

The states, with their space group (at a looser tolerance than in the listed structures), their energy in meV per atom above the lowest in DFT and in the learned potential, their volume in Å³/atom, and their r²SCAN+rVV10 gap in eV:
S3 (an ordered state), P-1: 0.0, +1.1, 28.65, 0.74, spin-polarised
S1 (an ordered state), P-1: +0.6, 0.0, 29.67, 0.60, spin-polarised
S4 (an ordered state), P1: +0.9, +1.2, 31.09, 0.38, spin-polarised
S2 (an ordered state), P1: +1.2, +0.5, 29.87, 0.57, spin-polarised
S5 (an ordered state), P1: +1.6, +1.9, 31.01, 0.38, spin-polarised
S8 (an ordered state), P1: +1.7, +2.2, 30.38, 0.43, spin-polarised
S11 (an ordered state), P1: +1.7, +2.2, 30.30, 0.45, spin-polarised
S6 (an ordered state), P1: +1.7, +2.0, 30.22, 0.44, spin-polarised
S9 (an ordered state), P1: +1.8, +2.2, 30.32, 0.42, spin-polarised
S13 (an ordered state), P1: +1.9, +2.3, 30.32, 0.41, spin-polarised
S7 (an ordered state), P-1: +1.9, +2.1, 30.33, 0.43, spin-polarised
S41 (an ordered state), P1: +3.5, +4.0, 30.23, 0.46, spin-polarised
S50 (an ordered state), P1: +4.5, +4.4, 30.44, 0.44, spin-polarised
S157 (an ordered state), P-1: +9.8, +9.4, 29.88, 0.84, spin-polarised
S417 (an ordered state), P1: +10.5, +14.4, 30.43, 0.53, spin-polarised

The polymorphs in DFT, with the static energy of the lowest state calculated for each, in meV per atom above the lowest of all and then against the competing mixture:
S3: 0.0, +31.7
S1: +0.6, +32.3
S4: +0.9, +32.6
S2: +1.2, +32.9
S5: +1.6, +33.2
S8: +1.7, +33.4
S11: +1.7, +33.4
S6: +1.7, +33.4
S9: +1.8, +33.5
S13: +1.9, +33.6
S7: +1.9, +33.6
S41: +3.5, +35.2
S50: +4.5, +36.2
S157: +9.8, +41.5
S417: +10.5, +42.2
In static DFT CuBPbBr7 lies 31.7 meV/atom above BBr3, CuBr2 and PbBr2, which are DFT's lowest mixture of the solids that the potential put in a mixture at any temperature. With the potential's free energies shifted by DFT, the lowest polymorph with DFT and its free energy above the products in meV per atom are S4 at +31.9 at 100 K, S4 at +31.8 at 300 K, S41 at +53.6 at 450 K, S41 at +74.2 at 600 K and S41 at +113.5 at 900 K. On that basis, at 100 K CuBPbBr7 is unstable, and would split into BBr3, CuBr2 and PbBr2; at 300, 450, 600 and 900 K it is unstable, and would split into CuBr2, PbBr2 and BBr3 gas.

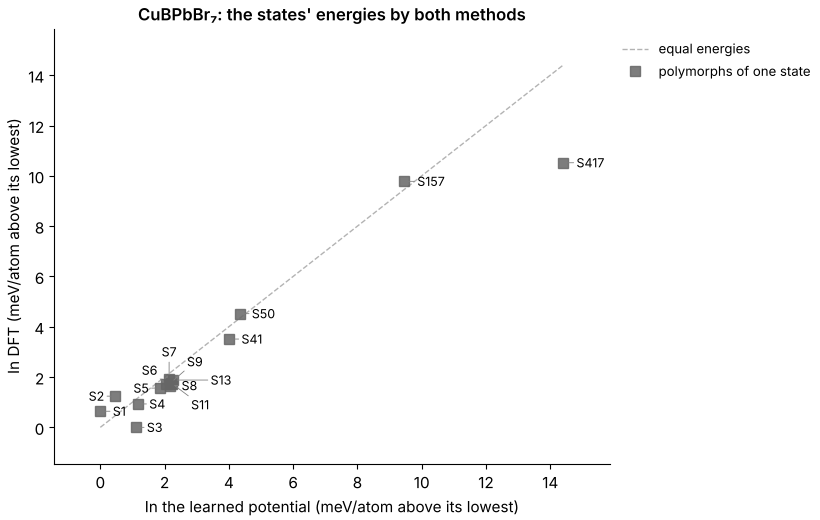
The static energies of the 15 states relaxed in r²SCAN+rVV10 against the learned potential's, by polymorph. DFT puts S3 lowest, and the potential's lowest of these, S1, 0.6 meV/atom above it. After a common shift the two differ by 1.0 meV/atom, as a root mean square.

## Each polymorph's properties

The polymorphs' properties are for static structures, with no thermal expansion and no shift of the gap by vibrations.

Polymorph S3, which is taken as one ordered structure:
volume: 28.65 Å³/atom
r²SCAN+rVV10 gap: 0.744 eV
r²SCAN+rVV10 direct gap: 1.288 eV
net moment: 0.100 μB/atom
mean inverse hole mass: 0.52 per electron mass
mean inverse electron mass: 0.19 per electron mass

Polymorph S1, which is taken as one ordered structure:
volume: 29.67 Å³/atom
r²SCAN+rVV10 gap: 0.600 eV
r²SCAN+rVV10 direct gap: 1.411 eV
net moment: 0.100 μB/atom
mean inverse hole mass: 0.68 per electron mass
mean inverse electron mass: 0.42 per electron mass

Polymorph S4, which is taken as one ordered structure:
volume: 31.09 Å³/atom
r²SCAN+rVV10 gap: 0.384 eV
r²SCAN+rVV10 direct gap: 0.965 eV
net moment: 0.100 μB/atom
mean inverse hole mass: 1.08 per electron mass
mean inverse electron mass: 0.29 per electron mass

Polymorph S2, which is taken as one ordered structure:
volume: 29.87 Å³/atom
r²SCAN+rVV10 gap: 0.568 eV
r²SCAN+rVV10 direct gap: 1.389 eV
net moment: 0.100 μB/atom
mean inverse hole mass: 0.63 per electron mass
mean inverse electron mass: 0.37 per electron mass

Polymorph S5, which is taken as one ordered structure:
volume: 31.01 Å³/atom
r²SCAN+rVV10 gap: 0.381 eV
r²SCAN+rVV10 direct gap: 0.940 eV
net moment: 0.100 μB/atom
mean inverse hole mass: 1.08 per electron mass
mean inverse electron mass: 0.33 per electron mass

Polymorph S8, which is taken as one ordered structure:
volume: 30.38 Å³/atom
r²SCAN+rVV10 gap: 0.428 eV
r²SCAN+rVV10 direct gap: 0.987 eV
net moment: 0.100 μB/atom
mean inverse hole mass: 1.03 per electron mass
mean inverse electron mass: 0.37 per electron mass

Polymorph S11, which is taken as one ordered structure:
volume: 30.30 Å³/atom
r²SCAN+rVV10 gap: 0.453 eV
r²SCAN+rVV10 direct gap: 1.006 eV
net moment: 0.100 μB/atom
mean inverse hole mass: 1.03 per electron mass
mean inverse electron mass: 0.23 per electron mass

Polymorph S6, which is taken as one ordered structure:
volume: 30.22 Å³/atom
r²SCAN+rVV10 gap: 0.438 eV
r²SCAN+rVV10 direct gap: 0.994 eV
net moment: 0.100 μB/atom
mean inverse hole mass: 1.02 per electron mass
mean inverse electron mass: 0.38 per electron mass

Polymorph S9, which is taken as one ordered structure:
volume: 30.32 Å³/atom
r²SCAN+rVV10 gap: 0.424 eV
r²SCAN+rVV10 direct gap: 1.007 eV
net moment: 0.100 μB/atom
mean inverse hole mass: 1.05 per electron mass
mean inverse electron mass: 0.32 per electron mass

Polymorph S13, which is taken as one ordered structure:
volume: 30.32 Å³/atom
r²SCAN+rVV10 gap: 0.409 eV
r²SCAN+rVV10 direct gap: 0.985 eV
net moment: 0.100 μB/atom
mean inverse hole mass: 1.04 per electron mass
mean inverse electron mass: 0.42 per electron mass

Polymorph S7, which is taken as one ordered structure:
volume: 30.33 Å³/atom
r²SCAN+rVV10 gap: 0.426 eV
r²SCAN+rVV10 direct gap: 0.999 eV
net moment: 0.100 μB/atom
mean inverse hole mass: 1.04 per electron mass
mean inverse electron mass: 0.40 per electron mass

Polymorph S41, which is taken as one ordered structure:
volume: 30.23 Å³/atom
r²SCAN+rVV10 gap: 0.461 eV
r²SCAN+rVV10 direct gap: 0.916 eV
net moment: 0.100 μB/atom
mean inverse hole mass: 1.00 per electron mass
mean inverse electron mass: 0.36 per electron mass

Polymorph S50, which is taken as one ordered structure:
volume: 30.44 Å³/atom
r²SCAN+rVV10 gap: 0.444 eV
r²SCAN+rVV10 direct gap: 0.896 eV
net moment: 0.100 μB/atom
mean inverse hole mass: 1.02 per electron mass
mean inverse electron mass: 0.35 per electron mass

Polymorph S157, which is taken as one ordered structure:
volume: 29.88 Å³/atom
r²SCAN+rVV10 gap: 0.835 eV
r²SCAN+rVV10 direct gap: 1.355 eV
net moment: 0.100 μB/atom
mean inverse hole mass: 0.33 per electron mass
mean inverse electron mass: 0.39 per electron mass

Polymorph S417, which is taken as one ordered structure:
volume: 30.43 Å³/atom
r²SCAN+rVV10 gap: 0.527 eV
r²SCAN+rVV10 direct gap: 0.813 eV
net moment: 0.100 μB/atom
mean inverse hole mass: 0.36 per electron mass
mean inverse electron mass: 0.42 per electron mass

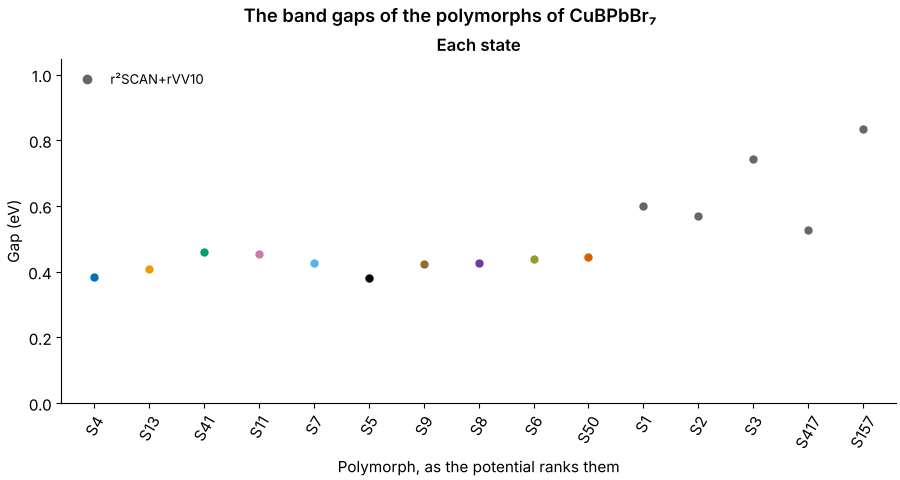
The gaps of each polymorph's states that have DFT; in r²SCAN+rVV10 S4 has 0.38 eV.

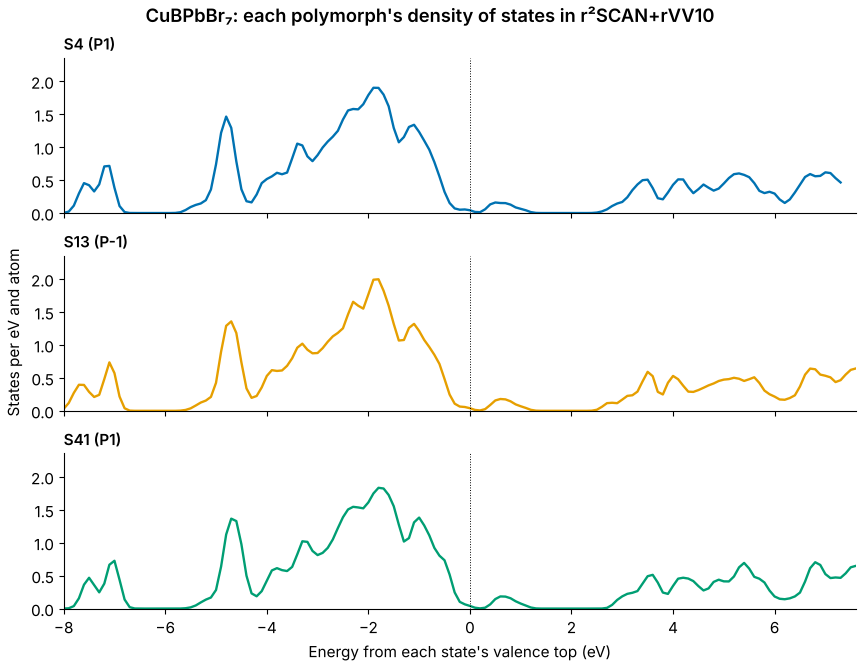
The density of states of S4, S13 and S41, the lowest 3 polymorphs in the potential at 300 K that have DFT. Each state's valence top is put at 0, and each is smeared by 0.1 eV.
